# Raman spectrum: BaSrHgPbO4, polymorph F1

The nominal charges in BaSrHgPbO4 are Ba +2, Sr +2, Hg +2, Pb +2 and O -2.

The state of this polymorph that was run is F1-1.

## The Raman tensors

A vibration scatters light if it changes the polarisability. The modes are from r²SCAN+rVV10. Third-order perturbation theory in r²SCAN, in our DFT code, gives how a shift of each atom changes the cell's polarisability. It bounds its own error by the change between its k-meshes and by a sum rule.

It returned these slopes of the polarisability in Å², for a shift of each atom along each axis, and 1.23 Å² as the bound on any one's error. They were then made to sum to zero over the atoms, and averaged over the symmetry.

| Atom | Shift | xx | yy | zz | yz | xz | xy |
| --- | --- | --- | --- | --- | --- | --- | --- |
| O1 | x | -3.2060 | 0.7187 | -3.2648 | 0.0000 | -3.6658 | 0.0000 |
| O1 | y | 0.0000 | 0.0000 | 0.0000 | -2.5527 | 0.0000 | 0.3667 |
| O1 | z | -9.8074 | -6.5470 | -16.7412 | 0.0000 | -4.4740 | 0.0000 |
| O2 | x | 2.5280 | -0.0466 | 2.6393 | 0.0000 | 4.0324 | 0.0000 |
| O2 | y | 0.0000 | 0.0000 | 0.0000 | 1.8006 | 0.0000 | 0.3350 |
| O2 | z | 8.3262 | 5.4032 | 18.3413 | 0.0000 | 3.6316 | 0.0000 |
| O3 | x | 0.8197 | -1.2812 | 3.9974 | 0.0000 | 2.6075 | 0.0000 |
| O3 | y | 0.0000 | 0.0000 | 0.0000 | 4.2489 | 0.0000 | -2.2816 |
| O3 | z | 3.0779 | 5.4252 | 5.7553 | 0.0000 | 1.1786 | 0.0000 |
| O4 | x | -5.9430 | -0.8550 | 0.4573 | 0.0000 | 0.4486 | 0.0000 |
| O4 | y | 0.0000 | 0.0000 | 0.0000 | 0.5083 | 0.0000 | -0.4234 |
| O4 | z | -0.7814 | -0.9460 | 2.4801 | 0.0000 | -2.6163 | 0.0000 |
| Sr1 | x | 0.4374 | -1.1117 | 2.9225 | 0.0000 | -0.2385 | 0.0000 |
| Sr1 | y | 0.0000 | 0.0000 | 0.0000 | 0.7973 | 0.0000 | -0.5057 |
| Sr1 | z | -1.1126 | -1.9655 | 1.0892 | 0.0000 | 0.0840 | 0.0000 |
| Ba1 | x | -3.9587 | -0.0713 | -4.2379 | 0.0000 | 0.8358 | 0.0000 |
| Ba1 | y | 0.0000 | 0.0000 | 0.0000 | -2.4047 | 0.0000 | 1.8914 |
| Ba1 | z | 2.4138 | 3.0405 | 4.2974 | 0.0000 | 0.2527 | 0.0000 |
| Hg1 | x | -1.0500 | -0.6109 | -1.2507 | 0.0000 | -1.4021 | 0.0000 |
| Hg1 | y | 0.0000 | 0.0000 | 0.0000 | -0.1794 | 0.0000 | 0.4095 |
| Hg1 | z | -0.0260 | 0.0919 | 0.9389 | 0.0000 | -0.4837 | 0.0000 |
| Pb1 | x | 10.3726 | 3.2580 | -1.2632 | 0.0000 | -2.6179 | 0.0000 |
| Pb1 | y | 0.0000 | 0.0000 | 0.0000 | -2.2182 | 0.0000 | 0.2080 |
| Pb1 | z | -2.0905 | -4.5024 | -16.1610 | 0.0000 | 2.4271 | 0.0000 |

Summing over the atoms with a mode's eigenvector, over the roots of the masses, gives its Raman tensor, in Å²/√amu. A degenerate mode has one for each partner.

| cm⁻¹ | Symmetry | xx | yy | zz | yz | xz | xy |
| --- | --- | --- | --- | --- | --- | --- | --- |
| 44.3 | A′ | 0.084 | -0.099 | 0.234 | 0.000 | 0.024 | 0.000 |
| 53.4 | A″ | 0.000 | 0.000 | 0.000 | 0.036 | 0.000 | 0.033 |
| 65.6 | A′ | 0.398 | 0.201 | -0.519 | 0.000 | -0.069 | 0.000 |
| 87.1 | A″ | 0.000 | 0.000 | 0.000 | 0.069 | 0.000 | 0.045 |
| 87.6 | A′ | 0.160 | 0.021 | 0.012 | 0.000 | -0.142 | 0.000 |
| 99.3 | A″ | 0.000 | 0.000 | 0.000 | -0.008 | 0.000 | -0.065 |
| 123.0 | A′ | -0.194 | -0.440 | -0.312 | 0.000 | 0.120 | 0.000 |
| 152.8 | A′ | 0.062 | 0.112 | -0.054 | 0.000 | -0.118 | 0.000 |
| 174.1 | A′ | 0.138 | -0.139 | 0.885 | 0.000 | -0.068 | 0.000 |
| 222.4 | A″ | 0.000 | 0.000 | 0.000 | 0.827 | 0.000 | -0.058 |
| 233.8 | A′ | -0.883 | 0.423 | -0.984 | 0.000 | -0.841 | 0.000 |
| 237.4 | A″ | 0.000 | 0.000 | 0.000 | -0.436 | 0.000 | 0.309 |
| 259.4 | A′ | 0.570 | -0.052 | 0.504 | 0.000 | -0.273 | 0.000 |
| 265.7 | A′ | 0.478 | -0.103 | -0.416 | 0.000 | 1.155 | 0.000 |
| 279.0 | A″ | 0.000 | 0.000 | 0.000 | 0.728 | 0.000 | -0.323 |
| 282.9 | A″ | 0.000 | 0.000 | 0.000 | -0.646 | 0.000 | 0.414 |
| 332.3 | A′ | 1.155 | 0.342 | -0.415 | 0.000 | -0.383 | 0.000 |
| 371.3 | A′ | 0.668 | -0.072 | -0.296 | 0.000 | 0.072 | 0.000 |
| 513.3 | A′ | 0.816 | 1.176 | 1.333 | 0.000 | 0.213 | 0.000 |
| 564.9 | A′ | 2.410 | 1.510 | 5.058 | 0.000 | 1.210 | 0.000 |
| 606.7 | A′ | -2.269 | -1.613 | -3.814 | 0.000 | -1.062 | 0.000 |

## The lines of a powder

A powder sees only a tensor's mean a and its anisotropy γ, summed in squares over any partners. The activity, here for each primitive cell, is 45a² + 7γ², and the depolarisation ratio is 3γ²/(45a² + 4γ²), which is 0.75 unless the mode keeps the whole symmetry. For the strongest line, at 565 cm⁻¹ (A′), a² = 8.9575 and γ² = 14.5950 Å⁴/amu, so 45a² + 7γ² = 505.25. A line's area is the activity times (ν₀ − ν)⁴ (n + 1)/ν, where ν₀ is the laser's 18,797 cm⁻¹ and n is the mode's occupation, here 0.071 at 300 K. These modes include polar ones. Light that is sent straight back makes a wave along its own path, whose field mixes those modes and moves some of their scattering to other frequencies. So the waves were found for 300 directions, and each one's scattering was shared among the modes that it is made of, with a weight of 1/(1 + (Δ/15 cm⁻¹)⁴) for its distance Δ from each. That usually lowers a polar line's activity, and mixing can raise it. The depolarisation ratios are those of the plain tensors. For this line the activity that is seen becomes 535.34. As the share of the light that is sent straight back, this line's is 426 × 10⁻⁹ per cm and steradian.

| cm⁻¹ | Symmetry | a² | γ² | Activity (Å⁴/amu) | Activity seen | Depolarisation | Area (strongest = 100) | Kinetic energy and motion |
| --- | --- | --- | --- | --- | --- | --- | --- | --- |
| 44.3 | A′ | 0.0053 | 0.0853 | 0.838 | 0.840 | 0.44 | 10.9 | Hg 42%, Pb 28%, Ba 16% |
| 53.4 | A″ | 0 | 0.0073 | 0.0511 | 0.0530 | 0.75 | 0.5 | Hg 45%, Pb 39% |
| 65.6 | A′ | 0.0007 | 0.713 | 5.03 | 5.09 | 0.74 | 31.5 | Pb 53%, Ba 21%, Hg 19% |
| 87.1 | A″ | 0 | 0.0205 | 0.143 | 0.272 | 0.75 | 1.0 | Ba 66%, Pb 27% |
| 87.6 | A′ | 0.0041 | 0.0812 | 0.754 | 0.629 | 0.48 | 2.3 | Hg 43%, Ba 27%, Sr 21% |
| 99.3 | A″ | 0 | 0.0130 | 0.0913 | 0.0913 | 0.75 | 0.3 | Sr 73%, Hg 18% |
| 123.0 | A′ | 0.0994 | 0.0885 | 5.09 | 5.08 | 0.05 | 10.0 | Ba 52%, Pb 26% |
| 152.8 | A′ | 0.0016 | 0.0634 | 0.516 | 0.438 | 0.58 | 0.6 | Sr 60%, Hg 20% |
| 174.1 | A′ | 0.0869 | 0.854 | 9.89 | 9.49 | 0.35 | 10.3 | Sr 56%, Ba 29% |
| 222.4 | A″ | 0 | 2.06 | 14.4 | 13.0 | 0.75 | 9.5 | O 98% |
| 233.8 | A′ | 0.232 | 3.97 | 38.2 | 36.9 | 0.45 | 24.8 | O 90% |
| 237.4 | A″ | 0 | 0.857 | 6.00 | 5.61 | 0.75 | 3.7 | O 92% |
| 259.4 | A′ | 0.116 | 0.573 | 9.23 | 10.5 | 0.23 | 6.0 | O 89% |
| 265.7 | A′ | 0.0002 | 4.62 | 32.3 | 31.0 | 0.75 | 17.0 | O 94% |
| 279.0 | A″ | 0 | 1.90 | 13.3 | 12.8 | 0.75 | 6.5 | O 92% |
| 282.9 | A″ | 0 | 1.77 | 12.4 | 12.9 | 0.75 | 6.4 | O 97% |
| 332.3 | A′ | 0.130 | 2.29 | 21.9 | 15.1 | 0.46 | 5.9 | O 94% |
| 371.3 | A′ | 0.0100 | 0.779 | 5.90 | 3.53 | 0.66 | 1.2 | O 97% |
| 513.3 | A′ | 1.23 | 0.347 | 57.7 | 20.5 | 0.02 | 4.4 | O 95% |
| 564.9 | A′ | 8.96 | 14.6 | 505 | 535 | 0.09 | 100.0 | O 95%; stretches Hg–O |
| 606.7 | A′ | 6.58 | 7.21 | 347 | 192 | 0.07 | 32.7 | O 93%; stretches Hg–O |

The Raman tensors are static ones, which hold for a laser well below the crystal's electronic transitions. On its k-mesh, r²SCAN+rVV10 gives a gap of 2.64 eV and a smallest direct gap of 2.79 eV. The r²SCAN run for the field gives a gap of 2.78 eV on its own mesh. HSE06 gives 3.50 eV, on the mesh of its run in a field. The laser's 2.33 eV is 0.31 eV below the smallest calculated gap, where the approach to resonance can already strengthen some lines more than others.

These gaps are only a guide to where absorption starts, since semilocal functionals tend to make gaps too small, a k-mesh can miss the band edges, and excitons are left out. The modes' frequencies and symmetries don't depend on the laser, but the strengths are those of scattering far from resonance, and a spectrum measured with this laser may have different ones.

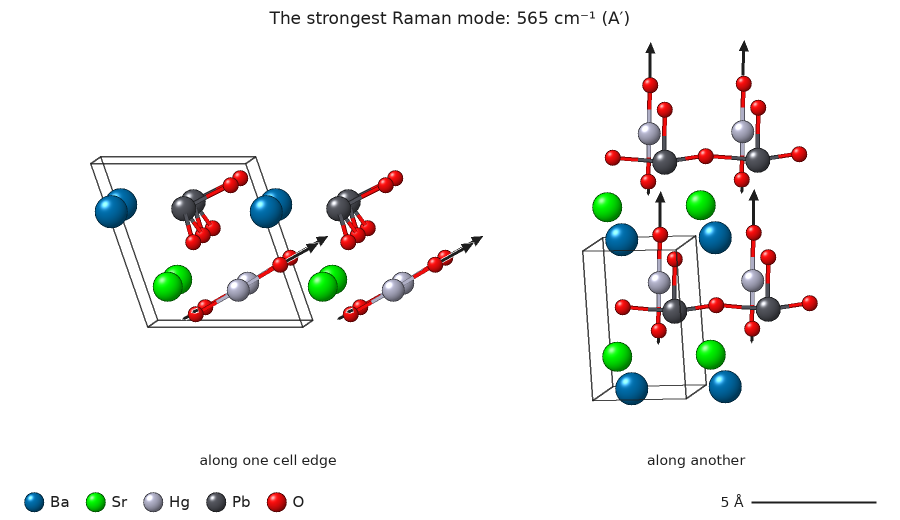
The strongest Raman mode of polymorph F1 of BaSrHgPbO4, at 565 cm⁻¹ (A′). Its kinetic energy and motion: O 95%; stretches Hg–O. The arrows give the atoms' displacements, much enlarged and seen along two edges of the cell. Those under 15% of the largest are left out.

With each line a Lorentzian of 6 cm⁻¹, an assumed width, the spectrum's peaks are as follows, in % of the tallest.

| cm⁻¹ | Height |
| --- | --- |
| 44 | 11.6 |
| 66 | 31.8 |
| 87 | 4.0 |
| 98 | 1.0 |
| 123 | 10.3 |
| 153 | 1.0 |
| 174 | 10.5 |
| 222 | 11.5 |
| 234 | 27.2 |
| 266 | 19.0 |
| 280 | 10.2 |
| 282 | 10.0 |
| 332 | 6.1 |
| 371 | 1.3 |
| 513 | 4.7 |
| 565 | 100.0 |
| 607 | 33.2 |

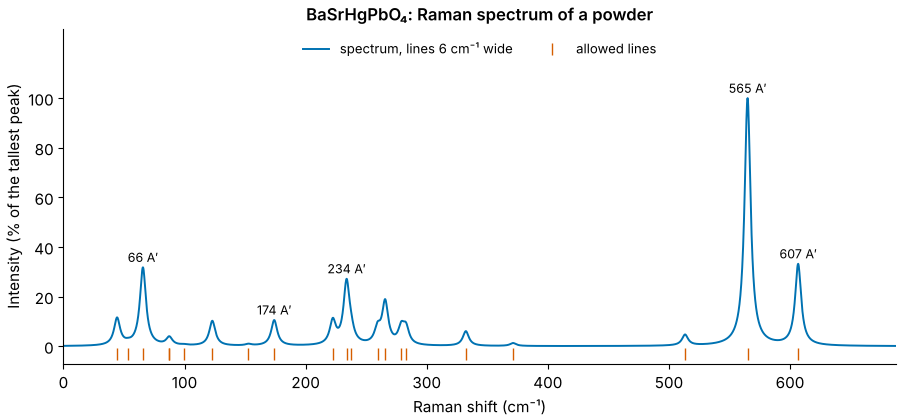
The Stokes Raman spectrum of a powder of polymorph F1 of BaSrHgPbO4, for a laser at 532 nm and 300 K, with resonance left out, with an assumed width of 6 cm⁻¹. The ticks mark every real line that symmetry allows.

## Error bars

The program's bound of 1.23 Å² is 7% of the largest slope, 18.3 Å². An area goes as a slope's square, so the strongest lines' areas are within about 14%, and weak lines' less well.

The error bars are numerical, and rounded up. They leave out the functional's own error, which is usually the larger, and all effects of temperature.

```
Our DFT code, r²SCAN, the Raman tensors by third-order perturbation theory: 8 atoms (Cm at rest), 6×4×4 k-points, 500 eV, 7.6 min on 16 CPU threads (Intel(R) Xeon(R) Processor)
```

## Limits

The polarisability is the static one. Widths are assumed, and overtones and longitudinal lines are left out.
